# Valence photoemission: Lu6GeAu, polymorph F1

Lu6GeAu is treated as an alloy, with no charges.

An X-ray ejects a valence electron from close to a nucleus, where its orbital is much as in the free atom. So the spectrum is the density of filled states, with each element's s, p, d and f parts weighted by that atomic shell's cross-section: I(E) = Σ (σ/s) × D(E), with s the share that is explained below. The weights fall at different rates as the photons harden, so two photon energies tell the orbitals apart.

The states are from r²SCAN, at a cutoff of 500 eV, on the structure that r²SCAN+rVV10 relaxed, and are repeated in LAK, a meta-GGA of another design, for an error bar. Their energies are Kohn–Sham levels, which put localised bands at too small a binding energy. Spin–orbit splitting, satellites, lifetimes and the angle of emission are left out. Spectra are broadened to 0.6 eV at half height.

A cross-section is for a whole electron, while D(E) counts only the part of each state that lies inside the atoms' spheres. So each cross-section is divided by the share of the free atom's orbital that lies inside the same sphere. That is rough where the share is small, as for a cation's empty outer shells.

Nothing bound by more than 34 eV is shown.

Ordering of polymorph F1: F1-1, Pmc21, 32 atoms, standing for orderings with 87% of the polymorph's weight at 300 K. Taken as metals: Lu6GeAu, Lu2Au, Lu5Ge3, Lu.

For reference, Lu2Au, Lu5Ge3 and Lu are relaxed in the same way and put through the same calculation. They made up the lowest mixture of competing phases at 0 K in the learned potential of the structure search. DFT may favour another mixture, so a sample that split could hold other phases, with other spectra.

The cross-sections are calculated for free atoms in their ground configurations, in the Hartree–Fock–Slater model, without relativity. For each electron of a shell l they are σ = (4π²αω/3)[l R(l − 1)² + (l + 1) R(l + 1)²]/(2l + 1), with R the radial dipole integral to the continuum. Each orbital is given the cross-section of the element's outermost shell of that kind. Where the filled s or p shell beneath is in the valence too, states within 6 eV of that deep band's peak are given the deep shell's cross-section instead. A d or f part with no such shell in the valence is mostly the neighbours' tails, and gets no weight.

| Shell | Level in the free atom (eV) | Barns per electron at 1.5 keV | Barns per electron at 6 keV | Radius set for the sphere (Å) | Share inside it |
| --- | --- | --- | --- | --- | --- |
| Ge 4s | -14.4 | 744 | 42.5 | 1.2 | 0.66 |
| Ge 4p | -6.4 | 382 | 9.03 | 1.2 | 0.387 |
| Ge 3d | -39.4 | 1880 | 9.91 | 1.2 | 0.997 |
| Lu 6s | -5.7 | 204 | 15.5 | 1.45 | 0.202 |
| Lu 6p | -3.1 | 86.6 | 5.57 | 1.45 | 0.0512 |
| Lu 5p | -34.9 | 2190 | 141 | 1.45 | 0.984 |
| Lu 5d | -5.3 | 940 | 26.9 | 1.45 | 0.724 |
| Lu 4f | -24.7 | 6690 | 36.2 | 1.45 | 0.999 |
| Au 6s | -6.5 | 273 | 21.2 | 1.36 | 0.304 |
| Au 6p | -3.3 | 84.4 | 5.98 | 1.36 | 0.0732 |
| Au 5d | -12.6 | 2590 | 94.9 | 1.36 | 0.938 |

## Lu6GeAu, polymorph F1, ordering F1-1

In r²SCAN, on a 5×4×3 mesh, the Fermi level is at 3.0488 eV. The settings and the last cycles are below, and then, as a sample of VASP's projections, those of the highest filled band at the first k-point. The atoms are 4 Ge, 24 Lu, 4 Au, in that order.

```
ENCUT = 500
ISMEAR = 0
SIGMA = 0.1
METAGGA = R2SCAN
LORBIT = 1
RWIGS = 1.2 1.45 1.36

       N       E                     dE             d eps       ncg     rms          rms(c)
DAV:  18    -0.118458221468E+04   -0.35671E-04   -0.44939E-04 16372   0.119E-01    0.322E-02
DAV:  19    -0.118458218926E+04    0.25425E-04   -0.14241E-04 10616   0.142E-01
   1 F= -.11845822E+04 E0= -.11845072E+04  d E =-.149977E+00

band   368 # energy    3.02053385 # occ.  1.31064375
ion      s     py     pz     px    dxy    dyz    dz2    dxz  x2-y2  fy3x2   fxyz   fyz2    fz3   fxz2   fzx2    fx3    tot
    1  0.000  0.001  0.000  0.000  0.000  0.000  0.000  0.000  0.001  0.000  0.000  0.000  0.000  0.000  0.000  0.000  0.002
    2  0.000  0.002  0.004  0.000  0.000  0.000  0.000  0.000  0.000  0.000  0.000  0.000  0.000  0.000  0.000  0.000  0.006
    3  0.000  0.001  0.000  0.000  0.000  0.000  0.000  0.000  0.001  0.000  0.000  0.000  0.000  0.000  0.000  0.000  0.002
    4  0.000  0.002  0.004  0.000  0.000  0.000  0.000  0.000  0.000  0.000  0.000  0.000  0.000  0.000  0.000  0.000  0.006
    5  0.000  0.002  0.001  0.001  0.001  0.007  0.000  0.006  0.001  0.000  0.000  0.000  0.000  0.000  0.000  0.000  0.020
    6  0.000  0.000  0.001  0.000  0.000  0.000  0.003  0.003  0.001  0.000  0.000  0.000  0.000  0.000  0.000  0.000  0.009
    7  0.000  0.002  0.001  0.001  0.001  0.007  0.000  0.006  0.001  0.000  0.000  0.000  0.000  0.000  0.000  0.000  0.020
    8  0.000  0.000  0.001  0.000  0.000  0.000  0.003  0.003  0.001  0.000  0.000  0.000  0.000  0.000  0.000  0.000  0.009
    9  0.000  0.000  0.002  0.000  0.000  0.003  0.000  0.000  0.000  0.000  0.000  0.000  0.000  0.000  0.000  0.000  0.005
   10  0.000  0.002  0.001  0.000  0.000  0.002  0.005  0.000  0.001  0.000  0.000  0.000  0.000  0.000  0.001  0.000  0.011
   11  0.000  0.000  0.002  0.000  0.000  0.003  0.000  0.000  0.000  0.000  0.000  0.000  0.000  0.000  0.000  0.000  0.005
   12  0.000  0.002  0.001  0.000  0.000  0.002  0.005  0.000  0.001  0.000  0.000  0.000  0.000  0.000  0.001  0.000  0.011
   13  0.000  0.001  0.001  0.000  0.000  0.001  0.001  0.005  0.000  0.000  0.000  0.000  0.000  0.000  0.000  0.000  0.011
   14  0.001  0.003  0.000  0.000  0.000  0.001  0.000  0.001  0.015  0.000  0.000  0.000  0.000  0.000  0.000  0.000  0.021
   15  0.001  0.003  0.000  0.000  0.000  0.001  0.000  0.001  0.015  0.000  0.000  0.000  0.000  0.000  0.000  0.000  0.021
   16  0.000  0.001  0.001  0.000  0.000  0.001  0.001  0.005  0.000  0.000  0.000  0.000  0.000  0.000  0.000  0.000  0.011
   17  0.000  0.001  0.001  0.000  0.000  0.001  0.001  0.005  0.000  0.000  0.000  0.000  0.000  0.000  0.000  0.000  0.011
   18  0.001  0.003  0.000  0.000  0.000  0.001  0.000  0.001  0.015  0.000  0.000  0.000  0.000  0.000  0.000  0.000  0.021
   19  0.001  0.003  0.000  0.000  0.000  0.001  0.000  0.001  0.015  0.000  0.000  0.000  0.000  0.000  0.000  0.000  0.021
   20  0.000  0.001  0.001  0.000  0.000  0.001  0.001  0.005  0.000  0.000  0.000  0.000  0.000  0.000  0.000  0.000  0.011
   21  0.000  0.002  0.001  0.001  0.001  0.007  0.000  0.006  0.001  0.000  0.000  0.000  0.000  0.000  0.000  0.000  0.020
   22  0.000  0.000  0.001  0.000  0.000  0.000  0.003  0.003  0.001  0.000  0.000  0.000  0.000  0.000  0.000  0.000  0.009
   23  0.000  0.002  0.001  0.001  0.001  0.007  0.000  0.006  0.001  0.000  0.000  0.000  0.000  0.000  0.000  0.000  0.020
   24  0.000  0.000  0.001  0.000  0.000  0.000  0.003  0.003  0.001  0.000  0.000  0.000  0.000  0.000  0.000  0.000  0.009
   25  0.000  0.004  0.001  0.000  0.000  0.007  0.004  0.000  0.011  0.000  0.000  0.000  0.000  0.000  0.000  0.000  0.027
   26  0.003  0.000  0.002  0.000  0.000  0.001  0.001  0.000  0.000  0.000  0.000  0.000  0.000  0.000  0.000  0.000  0.007
   27  0.000  0.004  0.001  0.000  0.000  0.007  0.004  0.000  0.011  0.000  0.000  0.000  0.000  0.000  0.000  0.000  0.027
   28  0.003  0.000  0.002  0.000  0.000  0.001  0.001  0.000  0.000  0.000  0.000  0.000  0.000  0.000  0.000  0.000  0.007
   29  0.000  0.006  0.001  0.000  0.000  0.006  0.003  0.000  0.002  0.000  0.000  0.000  0.000  0.000  0.000  0.000  0.018
   30  0.000  0.000  0.000  0.000  0.000  0.001  0.002  0.000  0.000  0.000  0.000  0.000  0.000  0.000  0.000  0.000  0.005
   31  0.000  0.006  0.001  0.000  0.000  0.006  0.003  0.000  0.002  0.000  0.000  0.000  0.000  0.000  0.000  0.000  0.018
   32  0.000  0.000  0.000  0.000  0.000  0.001  0.002  0.000  0.000  0.000  0.000  0.000  0.000  0.000  0.000  0.000  0.005
tot    0.012  0.058  0.035  0.003  0.005  0.078  0.047  0.060  0.103  0.001  0.000  0.001  0.001  0.000  0.002  0.000  0.407
```

In LAK, on a 5×4×3 mesh, the Fermi level is at 3.1948 eV. The settings and the last cycles are below, and then, as a sample of VASP's projections, those of the highest filled band at the first k-point. The atoms are 4 Ge, 24 Lu, 4 Au, in that order.

```
ENCUT = 500
ISMEAR = 0
SIGMA = 0.1
METAGGA = LAK
LORBIT = 1
RWIGS = 1.2 1.45 1.36

       N       E                     dE             d eps       ncg     rms          rms(c)
DAV:  17     0.156339280397E+04   -0.10782E-03   -0.49018E-04 16456   0.858E-02    0.224E-02
DAV:  18     0.156339280699E+04    0.30191E-05   -0.10897E-04 10720   0.502E-02
   1 F= 0.15633928E+04 E0= 0.15634635E+04  d E =-.141380E+00

band   368 # energy    3.15427614 # occ.  1.43342735
ion      s     py     pz     px    dxy    dyz    dz2    dxz  x2-y2  fy3x2   fxyz   fyz2    fz3   fxz2   fzx2    fx3    tot
    1  0.000  0.000  0.000  0.000  0.000  0.000  0.000  0.000  0.001  0.000  0.000  0.000  0.000  0.000  0.000  0.000  0.002
    2  0.000  0.002  0.007  0.000  0.000  0.001  0.000  0.000  0.000  0.000  0.000  0.000  0.000  0.000  0.000  0.000  0.009
    3  0.000  0.000  0.000  0.000  0.000  0.000  0.000  0.000  0.001  0.000  0.000  0.000  0.000  0.000  0.000  0.000  0.002
    4  0.000  0.002  0.007  0.000  0.000  0.001  0.000  0.000  0.000  0.000  0.000  0.000  0.000  0.000  0.000  0.000  0.009
    5  0.000  0.002  0.000  0.000  0.001  0.007  0.002  0.009  0.001  0.000  0.000  0.000  0.000  0.000  0.000  0.000  0.021
    6  0.000  0.000  0.001  0.000  0.000  0.000  0.006  0.004  0.000  0.000  0.000  0.000  0.000  0.000  0.000  0.000  0.012
    7  0.000  0.002  0.000  0.000  0.001  0.007  0.002  0.009  0.001  0.000  0.000  0.000  0.000  0.000  0.000  0.000  0.021
    8  0.000  0.000  0.001  0.000  0.000  0.000  0.006  0.004  0.000  0.000  0.000  0.000  0.000  0.000  0.000  0.000  0.012
    9  0.000  0.000  0.000  0.000  0.000  0.000  0.000  0.000  0.001  0.000  0.000  0.000  0.000  0.000  0.000  0.000  0.002
   10  0.000  0.001  0.000  0.000  0.000  0.003  0.004  0.000  0.000  0.000  0.000  0.000  0.000  0.000  0.001  0.000  0.009
   11  0.000  0.000  0.000  0.000  0.000  0.000  0.000  0.000  0.001  0.000  0.000  0.000  0.000  0.000  0.000  0.000  0.002
   12  0.000  0.001  0.000  0.000  0.000  0.003  0.004  0.000  0.000  0.000  0.000  0.000  0.000  0.000  0.001  0.000  0.009
   13  0.001  0.001  0.001  0.000  0.000  0.001  0.001  0.005  0.000  0.000  0.000  0.000  0.000  0.000  0.000  0.000  0.009
   14  0.001  0.002  0.000  0.001  0.001  0.000  0.000  0.000  0.018  0.000  0.000  0.000  0.000  0.000  0.000  0.000  0.023
   15  0.001  0.002  0.000  0.001  0.001  0.000  0.000  0.000  0.018  0.000  0.000  0.000  0.000  0.000  0.000  0.000  0.023
   16  0.001  0.001  0.001  0.000  0.000  0.001  0.001  0.005  0.000  0.000  0.000  0.000  0.000  0.000  0.000  0.000  0.010
   17  0.001  0.001  0.001  0.000  0.000  0.001  0.001  0.005  0.000  0.000  0.000  0.000  0.000  0.000  0.000  0.000  0.010
   18  0.001  0.002  0.000  0.001  0.001  0.000  0.000  0.000  0.018  0.000  0.000  0.000  0.000  0.000  0.000  0.000  0.023
   19  0.001  0.002  0.000  0.001  0.001  0.000  0.000  0.000  0.018  0.000  0.000  0.000  0.000  0.000  0.000  0.000  0.023
   20  0.001  0.001  0.001  0.000  0.000  0.001  0.001  0.005  0.000  0.000  0.000  0.000  0.000  0.000  0.000  0.000  0.009
   21  0.000  0.002  0.000  0.000  0.001  0.007  0.002  0.009  0.001  0.000  0.000  0.000  0.000  0.000  0.000  0.000  0.021
   22  0.000  0.000  0.001  0.000  0.000  0.000  0.006  0.004  0.000  0.000  0.000  0.000  0.000  0.000  0.000  0.000  0.012
   23  0.000  0.002  0.000  0.000  0.001  0.007  0.002  0.009  0.001  0.000  0.000  0.000  0.000  0.000  0.000  0.000  0.021
   24  0.000  0.000  0.001  0.000  0.000  0.000  0.006  0.004  0.000  0.000  0.000  0.000  0.000  0.000  0.000  0.000  0.012
   25  0.000  0.004  0.000  0.000  0.000  0.007  0.004  0.000  0.015  0.000  0.000  0.000  0.000  0.000  0.000  0.000  0.030
   26  0.003  0.000  0.000  0.000  0.000  0.000  0.002  0.000  0.001  0.000  0.000  0.000  0.000  0.000  0.000  0.000  0.007
   27  0.000  0.004  0.000  0.000  0.000  0.007  0.004  0.000  0.015  0.000  0.000  0.000  0.000  0.000  0.000  0.000  0.030
   28  0.003  0.000  0.000  0.000  0.000  0.000  0.002  0.000  0.001  0.000  0.000  0.000  0.000  0.000  0.000  0.000  0.007
   29  0.000  0.006  0.003  0.000  0.000  0.005  0.002  0.000  0.002  0.000  0.000  0.000  0.000  0.000  0.000  0.000  0.019
   30  0.000  0.000  0.001  0.000  0.000  0.001  0.002  0.000  0.000  0.000  0.000  0.000  0.000  0.000  0.000  0.000  0.005
   31  0.000  0.006  0.003  0.000  0.000  0.005  0.002  0.000  0.002  0.000  0.000  0.000  0.000  0.000  0.000  0.000  0.019
   32  0.000  0.000  0.001  0.000  0.000  0.001  0.002  0.000  0.000  0.000  0.000  0.000  0.000  0.000  0.000  0.000  0.005
tot    0.014  0.046  0.036  0.005  0.009  0.062  0.066  0.070  0.117  0.001  0.001  0.001  0.001  0.000  0.003  0.000  0.431
```

The filled states of r²SCAN, per eV and atom, summed from VASP's projections with a Gaussian of standard deviation 0.15 eV, and the two spectra in barns per eV and atom, are below. Rows with next to no filled states are left out.

| Binding energy (eV) | Ge s | Ge p | Ge d | Lu s | Lu p | Lu d | Lu f | Au s | Au p | Au d | At 1.5 keV | At 6 keV |
| --- | --- | --- | --- | --- | --- | --- | --- | --- | --- | --- | --- | --- |
| 0.0 | 0.000 | 0.007 | 0.001 | 0.005 | 0.026 | 0.154 | 0.002 | 0.000 | 0.014 | 0.008 | 302 | 10.9 |
| 0.2 | 0.001 | 0.015 | 0.002 | 0.010 | 0.044 | 0.256 | 0.004 | 0.001 | 0.025 | 0.012 | 455 | 16.5 |
| 0.4 | 0.001 | 0.021 | 0.002 | 0.014 | 0.049 | 0.275 | 0.004 | 0.001 | 0.029 | 0.012 | 520 | 19 |
| 0.6 | 0.001 | 0.022 | 0.002 | 0.015 | 0.044 | 0.233 | 0.004 | 0.001 | 0.026 | 0.011 | 500 | 18.4 |
| 0.8 | 0.001 | 0.024 | 0.002 | 0.018 | 0.038 | 0.195 | 0.003 | 0.002 | 0.021 | 0.010 | 449 | 16.7 |
| 1.0 | 0.001 | 0.031 | 0.001 | 0.022 | 0.035 | 0.167 | 0.004 | 0.002 | 0.016 | 0.010 | 400 | 14.9 |
| 1.2 | 0.001 | 0.036 | 0.001 | 0.024 | 0.032 | 0.137 | 0.004 | 0.002 | 0.012 | 0.009 | 352 | 13.2 |
| 1.4 | 0.001 | 0.037 | 0.001 | 0.021 | 0.027 | 0.103 | 0.003 | 0.003 | 0.010 | 0.007 | 300 | 11.3 |
| 1.6 | 0.001 | 0.039 | 0.000 | 0.018 | 0.022 | 0.073 | 0.003 | 0.002 | 0.009 | 0.006 | 257 | 9.64 |
| 1.8 | 0.001 | 0.041 | 0.000 | 0.018 | 0.019 | 0.063 | 0.003 | 0.003 | 0.008 | 0.005 | 235 | 8.81 |
| 2.0 | 0.001 | 0.043 | 0.000 | 0.020 | 0.019 | 0.061 | 0.004 | 0.004 | 0.007 | 0.006 | 230 | 8.67 |
| 2.2 | 0.001 | 0.043 | 0.000 | 0.024 | 0.019 | 0.060 | 0.004 | 0.005 | 0.008 | 0.007 | 227 | 8.68 |
| 2.4 | 0.001 | 0.037 | 0.000 | 0.025 | 0.016 | 0.051 | 0.003 | 0.005 | 0.007 | 0.006 | 220 | 8.59 |
| 2.6 | 0.001 | 0.036 | 0.000 | 0.029 | 0.016 | 0.049 | 0.004 | 0.007 | 0.007 | 0.007 | 214 | 8.56 |
| 2.8 | 0.001 | 0.034 | 0.000 | 0.032 | 0.015 | 0.045 | 0.004 | 0.008 | 0.007 | 0.008 | 209 | 8.49 |
| 3.0 | 0.002 | 0.029 | 0.000 | 0.032 | 0.013 | 0.039 | 0.004 | 0.008 | 0.007 | 0.008 | 203 | 8.37 |
| 3.2 | 0.002 | 0.028 | 0.000 | 0.033 | 0.013 | 0.034 | 0.004 | 0.009 | 0.005 | 0.008 | 208 | 8.57 |
| 3.4 | 0.003 | 0.035 | 0.000 | 0.043 | 0.015 | 0.037 | 0.006 | 0.010 | 0.006 | 0.011 | 220 | 8.98 |
| 3.6 | 0.004 | 0.034 | 0.000 | 0.043 | 0.014 | 0.032 | 0.006 | 0.007 | 0.005 | 0.010 | 220 | 8.84 |
| 3.8 | 0.004 | 0.028 | 0.000 | 0.039 | 0.011 | 0.024 | 0.007 | 0.006 | 0.003 | 0.008 | 207 | 8.13 |
| 4.0 | 0.004 | 0.028 | 0.000 | 0.040 | 0.011 | 0.020 | 0.008 | 0.007 | 0.003 | 0.009 | 197 | 7.18 |
| 4.2 | 0.002 | 0.020 | 0.000 | 0.032 | 0.009 | 0.013 | 0.008 | 0.005 | 0.002 | 0.007 | 326 | 6.58 |
| 4.4 | 0.001 | 0.010 | 0.000 | 0.017 | 0.004 | 0.005 | 0.007 | 0.002 | 0.001 | 0.004 | 1890 | 14.2 |
| 4.6 | 0.000 | 0.003 | 0.000 | 0.005 | 0.001 | 0.001 | 0.140 | 0.001 | 0.000 | 0.008 | 10400 | 63.8 |
| 4.8 | 0.000 | 0.001 | 0.000 | 0.003 | 0.002 | 0.004 | 2.706 | 0.010 | 0.000 | 0.122 | 35000 | 210 |
| 5.0 | 0.001 | 0.004 | 0.000 | 0.009 | 0.005 | 0.014 | 11.973 | 0.028 | 0.000 | 0.518 | 72000 | 430 |
| 5.2 | 0.001 | 0.005 | 0.000 | 0.013 | 0.005 | 0.016 | 18.432 | 0.030 | 0.000 | 0.663 | 93600 | 564 |
| 5.4 | 0.001 | 0.003 | 0.000 | 0.011 | 0.007 | 0.018 | 13.515 | 0.034 | 0.001 | 0.617 | 79200 | 504 |
| 5.6 | 0.002 | 0.002 | 0.000 | 0.018 | 0.015 | 0.041 | 4.184 | 0.041 | 0.001 | 1.283 | 44900 | 337 |
| 5.8 | 0.002 | 0.002 | 0.000 | 0.026 | 0.014 | 0.042 | 0.952 | 0.039 | 0.001 | 1.262 | 18300 | 186 |
| 6.0 | 0.001 | 0.001 | 0.000 | 0.021 | 0.007 | 0.017 | 0.190 | 0.039 | 0.001 | 0.404 | 5860 | 84.8 |
| 6.2 | 0.001 | 0.001 | 0.000 | 0.014 | 0.004 | 0.005 | 0.021 | 0.031 | 0.000 | 0.051 | 1540 | 29.6 |
| 6.4 | 0.001 | 0.000 | 0.000 | 0.011 | 0.003 | 0.002 | 0.004 | 0.024 | 0.000 | 0.007 | 338 | 8.91 |
| 23.8 | 0.000 | 0.000 | 0.041 | 0.000 | 0.000 | 0.000 | 0.000 | 0.000 | 0.000 | 0.000 | 756 | 4.04 |
| 24.0 | 0.000 | 0.000 | 0.815 | 0.000 | 0.001 | 0.000 | 0.000 | 0.000 | 0.000 | 0.000 | 2210 | 11.8 |
| 24.2 | 0.000 | 0.000 | 2.993 | 0.000 | 0.003 | 0.000 | 0.000 | 0.000 | 0.000 | 0.000 | 3530 | 18.8 |
| 24.4 | 0.000 | 0.000 | 2.055 | 0.000 | 0.002 | 0.000 | 0.000 | 0.000 | 0.000 | 0.000 | 3080 | 16.5 |
| 24.6 | 0.000 | 0.000 | 0.262 | 0.000 | 0.000 | 0.000 | 0.000 | 0.000 | 0.000 | 0.000 | 1470 | 7.86 |
| 24.8 | 0.000 | 0.000 | 0.006 | 0.000 | 0.000 | 0.000 | 0.000 | 0.000 | 0.000 | 0.000 | 384 | 2.05 |
| 27.2 | 0.000 | 0.000 | 0.000 | 0.000 | 0.004 | 0.000 | 0.000 | 0.000 | 0.000 | 0.000 | 374 | 24.1 |
| 27.4 | 0.000 | 0.000 | 0.000 | 0.000 | 0.179 | 0.000 | 0.000 | 0.000 | 0.000 | 0.000 | 1710 | 110 |
| 27.6 | 0.000 | 0.000 | 0.001 | 0.000 | 1.653 | 0.000 | 0.000 | 0.000 | 0.000 | 0.000 | 4830 | 312 |
| 27.8 | 0.000 | 0.000 | 0.002 | 0.000 | 4.429 | 0.000 | 0.000 | 0.000 | 0.000 | 0.000 | 9030 | 583 |
| 28.0 | 0.000 | 0.000 | 0.001 | 0.000 | 6.510 | 0.000 | 0.000 | 0.000 | 0.000 | 0.000 | 11700 | 756 |
| 28.2 | 0.000 | 0.000 | 0.000 | 0.000 | 5.905 | 0.000 | 0.000 | 0.000 | 0.000 | 0.000 | 10600 | 682 |
| 28.4 | 0.000 | 0.000 | 0.000 | 0.000 | 2.480 | 0.000 | 0.000 | 0.000 | 0.000 | 0.000 | 6410 | 414 |
| 28.6 | 0.000 | 0.000 | 0.000 | 0.000 | 0.348 | 0.000 | 0.000 | 0.000 | 0.000 | 0.000 | 2490 | 161 |
| 28.8 | 0.000 | 0.000 | 0.000 | 0.000 | 0.012 | 0.000 | 0.000 | 0.000 | 0.000 | 0.000 | 598 | 38.6 |

The peaks at 1.5 keV are below. A peak's place in LAK is the energy that has the same share of the electrons above it.

| Phase | Binding energy (eV) | In LAK (eV) | Height (b/eV per atom) | Made of |
| --- | --- | --- | --- | --- |
| F1-1 | 0.4 ± <0.1 | 0.4 | 520 | Lu d 62%, Lu p 14% |
| F1-1 | 5.2 ± 0.1 | 5.3 | 93600 | Lu f 98% |
| F1-1 | 24.3 ± 0.2 | 24.5 | 3560 | Ge d 100% |
| F1-1 | 28.0 ± 0.1 | 27.9 | 11700 | Lu p 100% |

## Lu2Au, a competing phase

In r²SCAN, on a 8×6×5 mesh, the Fermi level is at 4.1494 eV. The settings and the last cycles are below, and then, as a sample of VASP's projections, those of the highest filled band at the first k-point. The atoms are 8 Lu, 4 Au, in that order.

```
ENCUT = 500
ISMEAR = 0
SIGMA = 0.1
METAGGA = R2SCAN
LORBIT = 1
RWIGS = 1.45 1.36

       N       E                     dE             d eps       ncg     rms          rms(c)
DAV:  12    -0.512660038181E+03   -0.46437E-04   -0.23054E-04 22712   0.826E-02    0.133E-02
DAV:  13    -0.512660035744E+03    0.24370E-05   -0.50251E-05 14940   0.513E-02
   1 F= -.51266004E+03 E0= -.51264377E+03  d E =-.325264E-01

band   137 # energy    3.70577416 # occ.  2.00000000
ion      s     py     pz     px    dxy    dyz    dz2    dxz  x2-y2  fy3x2   fxyz   fyz2    fz3   fxz2   fzx2    fx3    tot
    1  0.000  0.000  0.000  0.000  0.017  0.049  0.000  0.000  0.000  0.000  0.000  0.000  0.000  0.000  0.000  0.000  0.066
    2  0.000  0.000  0.000  0.000  0.017  0.049  0.000  0.000  0.000  0.000  0.000  0.000  0.000  0.000  0.000  0.000  0.066
    3  0.000  0.000  0.000  0.000  0.017  0.049  0.000  0.000  0.000  0.000  0.000  0.000  0.000  0.000  0.000  0.000  0.066
    4  0.000  0.000  0.000  0.000  0.017  0.049  0.000  0.000  0.000  0.000  0.000  0.000  0.000  0.000  0.000  0.000  0.066
    5  0.000  0.005  0.000  0.000  0.013  0.016  0.000  0.000  0.000  0.000  0.001  0.000  0.000  0.000  0.000  0.000  0.036
    6  0.000  0.005  0.000  0.000  0.013  0.016  0.000  0.000  0.000  0.000  0.001  0.000  0.000  0.000  0.000  0.000  0.036
    7  0.000  0.005  0.000  0.000  0.013  0.016  0.000  0.000  0.000  0.000  0.001  0.000  0.000  0.000  0.000  0.000  0.036
    8  0.000  0.005  0.000  0.000  0.013  0.016  0.000  0.000  0.000  0.000  0.001  0.000  0.000  0.000  0.000  0.000  0.036
    9  0.000  0.024  0.000  0.000  0.001  0.000  0.000  0.000  0.000  0.000  0.000  0.000  0.000  0.000  0.000  0.000  0.025
   10  0.000  0.024  0.000  0.000  0.001  0.000  0.000  0.000  0.000  0.000  0.000  0.000  0.000  0.000  0.000  0.000  0.025
   11  0.000  0.024  0.000  0.000  0.001  0.000  0.000  0.000  0.000  0.000  0.000  0.000  0.000  0.000  0.000  0.000  0.025
   12  0.000  0.024  0.000  0.000  0.001  0.000  0.000  0.000  0.000  0.000  0.000  0.000  0.000  0.000  0.000  0.000  0.025
tot    0.000  0.117  0.000  0.000  0.126  0.260  0.000  0.000  0.000  0.002  0.003  0.000  0.000  0.000  0.000  0.000  0.508
```

In LAK, on a 8×6×5 mesh, the Fermi level is at 4.3188 eV. The settings and the last cycles are below, and then, as a sample of VASP's projections, those of the highest filled band at the first k-point. The atoms are 8 Lu, 4 Au, in that order.

```
ENCUT = 500
ISMEAR = 0
SIGMA = 0.1
METAGGA = LAK
LORBIT = 1
RWIGS = 1.45 1.36

       N       E                     dE             d eps       ncg     rms          rms(c)
DAV:  14     0.652129444701E+03   -0.29316E-04   -0.22622E-04 20224   0.793E-02    0.308E-02
DAV:  15     0.652129438733E+03   -0.59685E-05   -0.58741E-05 16499   0.411E-02
   1 F= 0.65212944E+03 E0= 0.65214320E+03  d E =-.275209E-01

band   137 # energy    3.92015204 # occ.  1.99999998
ion      s     py     pz     px    dxy    dyz    dz2    dxz  x2-y2  fy3x2   fxyz   fyz2    fz3   fxz2   fzx2    fx3    tot
    1  0.000  0.000  0.000  0.000  0.017  0.048  0.000  0.000  0.000  0.000  0.000  0.000  0.000  0.000  0.000  0.000  0.065
    2  0.000  0.000  0.000  0.000  0.017  0.048  0.000  0.000  0.000  0.000  0.000  0.000  0.000  0.000  0.000  0.000  0.065
    3  0.000  0.000  0.000  0.000  0.017  0.048  0.000  0.000  0.000  0.000  0.000  0.000  0.000  0.000  0.000  0.000  0.065
    4  0.000  0.000  0.000  0.000  0.017  0.048  0.000  0.000  0.000  0.000  0.000  0.000  0.000  0.000  0.000  0.000  0.065
    5  0.000  0.005  0.000  0.000  0.013  0.016  0.000  0.000  0.000  0.000  0.001  0.000  0.000  0.000  0.000  0.000  0.035
    6  0.000  0.005  0.000  0.000  0.013  0.016  0.000  0.000  0.000  0.000  0.001  0.000  0.000  0.000  0.000  0.000  0.035
    7  0.000  0.005  0.000  0.000  0.013  0.016  0.000  0.000  0.000  0.000  0.001  0.000  0.000  0.000  0.000  0.000  0.035
    8  0.000  0.005  0.000  0.000  0.013  0.016  0.000  0.000  0.000  0.000  0.001  0.000  0.000  0.000  0.000  0.000  0.035
    9  0.000  0.024  0.000  0.000  0.001  0.000  0.000  0.000  0.000  0.000  0.000  0.000  0.000  0.000  0.000  0.000  0.025
   10  0.000  0.024  0.000  0.000  0.001  0.000  0.000  0.000  0.000  0.000  0.000  0.000  0.000  0.000  0.000  0.000  0.025
   11  0.000  0.024  0.000  0.000  0.001  0.000  0.000  0.000  0.000  0.000  0.000  0.000  0.000  0.000  0.000  0.000  0.025
   12  0.000  0.024  0.000  0.000  0.001  0.000  0.000  0.000  0.000  0.000  0.000  0.000  0.000  0.000  0.000  0.000  0.025
tot    0.000  0.118  0.000  0.000  0.123  0.257  0.000  0.000  0.000  0.002  0.003  0.000  0.000  0.000  0.000  0.000  0.503
```

The filled states of r²SCAN, per eV and atom, summed from VASP's projections with a Gaussian of standard deviation 0.15 eV, and the two spectra in barns per eV and atom, are below. Rows with next to no filled states are left out.

| Binding energy (eV) | Lu s | Lu p | Lu d | Lu f | Au s | Au p | Au d | At 1.5 keV | At 6 keV |
| --- | --- | --- | --- | --- | --- | --- | --- | --- | --- |
| 0.0 | 0.003 | 0.021 | 0.094 | 0.002 | 0.000 | 0.030 | 0.014 | 270 | 10.9 |
| 0.2 | 0.007 | 0.044 | 0.192 | 0.004 | 0.001 | 0.063 | 0.028 | 443 | 17.9 |
| 0.4 | 0.011 | 0.046 | 0.226 | 0.005 | 0.001 | 0.074 | 0.032 | 549 | 22.2 |
| 0.6 | 0.014 | 0.043 | 0.235 | 0.005 | 0.002 | 0.079 | 0.032 | 568 | 23.1 |
| 0.8 | 0.018 | 0.039 | 0.204 | 0.004 | 0.003 | 0.072 | 0.032 | 513 | 21.1 |
| 1.0 | 0.020 | 0.030 | 0.130 | 0.003 | 0.005 | 0.050 | 0.030 | 407 | 17.1 |
| 1.2 | 0.018 | 0.020 | 0.076 | 0.002 | 0.006 | 0.032 | 0.022 | 301 | 13 |
| 1.4 | 0.018 | 0.016 | 0.052 | 0.002 | 0.009 | 0.025 | 0.020 | 232 | 10.2 |
| 1.6 | 0.016 | 0.012 | 0.045 | 0.002 | 0.011 | 0.021 | 0.016 | 196 | 8.82 |
| 1.8 | 0.017 | 0.010 | 0.038 | 0.002 | 0.010 | 0.019 | 0.015 | 185 | 8.42 |
| 2.0 | 0.021 | 0.011 | 0.044 | 0.002 | 0.013 | 0.022 | 0.018 | 193 | 8.84 |
| 2.2 | 0.023 | 0.011 | 0.043 | 0.002 | 0.014 | 0.022 | 0.017 | 210 | 9.73 |
| 2.4 | 0.031 | 0.013 | 0.044 | 0.003 | 0.014 | 0.026 | 0.022 | 236 | 11.1 |
| 2.6 | 0.043 | 0.015 | 0.053 | 0.003 | 0.018 | 0.032 | 0.028 | 256 | 12.2 |
| 2.8 | 0.042 | 0.014 | 0.044 | 0.003 | 0.015 | 0.029 | 0.027 | 243 | 11.7 |
| 3.0 | 0.036 | 0.011 | 0.030 | 0.002 | 0.010 | 0.022 | 0.023 | 195 | 9.46 |
| 4.2 | 0.000 | 0.000 | 0.001 | 0.001 | 0.002 | 0.000 | 0.002 | 402 | 6.5 |
| 4.4 | 0.001 | 0.004 | 0.009 | 0.031 | 0.030 | 0.000 | 0.036 | 2410 | 31.5 |
| 4.6 | 0.004 | 0.017 | 0.041 | 0.344 | 0.127 | 0.001 | 0.295 | 10000 | 106 |
| 4.8 | 0.011 | 0.024 | 0.061 | 2.354 | 0.143 | 0.002 | 1.074 | 28800 | 256 |
| 5.0 | 0.018 | 0.025 | 0.064 | 8.267 | 0.082 | 0.003 | 1.731 | 56600 | 451 |
| 5.2 | 0.017 | 0.029 | 0.064 | 13.160 | 0.074 | 0.003 | 1.789 | 78300 | 604 |
| 5.4 | 0.015 | 0.035 | 0.084 | 13.264 | 0.077 | 0.002 | 2.426 | 77700 | 634 |
| 5.6 | 0.028 | 0.034 | 0.105 | 7.039 | 0.062 | 0.002 | 3.033 | 54900 | 517 |
| 5.8 | 0.054 | 0.021 | 0.073 | 1.660 | 0.058 | 0.003 | 2.022 | 27200 | 318 |
| 6.0 | 0.046 | 0.013 | 0.028 | 0.259 | 0.069 | 0.003 | 0.707 | 9580 | 146 |
| 6.2 | 0.027 | 0.008 | 0.007 | 0.031 | 0.055 | 0.002 | 0.120 | 2550 | 52.1 |
| 6.4 | 0.021 | 0.005 | 0.003 | 0.005 | 0.042 | 0.001 | 0.022 | 580 | 16.5 |
| 27.4 | 0.000 | 0.017 | 0.000 | 0.000 | 0.000 | 0.000 | 0.000 | 807 | 52 |
| 27.6 | 0.000 | 0.536 | 0.000 | 0.000 | 0.000 | 0.000 | 0.000 | 3030 | 195 |
| 27.8 | 0.000 | 3.318 | 0.000 | 0.000 | 0.000 | 0.001 | 0.001 | 6810 | 440 |
| 28.0 | 0.000 | 5.372 | 0.000 | 0.000 | 0.001 | 0.001 | 0.001 | 9950 | 642 |
| 28.2 | 0.000 | 5.542 | 0.000 | 0.000 | 0.001 | 0.001 | 0.001 | 10200 | 657 |
| 28.4 | 0.000 | 3.702 | 0.000 | 0.000 | 0.001 | 0.000 | 0.000 | 7250 | 468 |
| 28.6 | 0.000 | 0.622 | 0.000 | 0.000 | 0.000 | 0.000 | 0.000 | 3330 | 215 |
| 28.8 | 0.000 | 0.020 | 0.000 | 0.000 | 0.000 | 0.000 | 0.000 | 908 | 58.6 |

The peaks at 1.5 keV are below. A peak's place in LAK is the energy that has the same share of the electrons above it.

| Phase | Binding energy (eV) | In LAK (eV) | Height (b/eV per atom) | Made of |
| --- | --- | --- | --- | --- |
| Lu2Au | 0.5 ± <0.1 | 0.5 | 569 | Lu d 49%, Au d 15%, Au p 15%, Lu p 13% |
| Lu2Au | 5.3 ± 0.1 | 5.4 | 81300 | Lu f 92% |
| Lu2Au | 28.1 ± 0.1 | 28.0 | 10500 | Lu p 100% |

## Lu5Ge3, a competing phase

In r²SCAN, on a 6×5×5 mesh, the Fermi level is at 3.2821 eV. The settings and the last cycles are below, and then, as a sample of VASP's projections, those of the highest filled band at the first k-point. The atoms are 6 Ge, 10 Lu, in that order.

```
ENCUT = 500
ISMEAR = 0
SIGMA = 0.1
METAGGA = R2SCAN
LORBIT = 1
RWIGS = 1.2 1.45

       N       E                     dE             d eps       ncg     rms          rms(c)
DAV:  12    -0.477985068471E+03   -0.87406E-04   -0.14918E-04  7304   0.149E-01    0.221E-01
DAV:  13    -0.477985077216E+03   -0.87457E-05   -0.49817E-05  4920   0.388E-02
   1 F= -.47798508E+03 E0= -.47796707E+03  d E =-.360142E-01

band   169 # energy    3.01777926 # occ.  1.99981460
ion      s     py     pz     px    dxy    dyz    dz2    dxz  x2-y2  fy3x2   fxyz   fyz2    fz3   fxz2   fzx2    fx3    tot
    1  0.000  0.000  0.000  0.000  0.002  0.000  0.000  0.000  0.001  0.000  0.000  0.000  0.000  0.000  0.000  0.000  0.003
    2  0.000  0.000  0.000  0.000  0.003  0.000  0.000  0.000  0.001  0.000  0.000  0.000  0.000  0.000  0.000  0.000  0.004
    3  0.000  0.000  0.000  0.000  0.002  0.000  0.000  0.000  0.001  0.000  0.000  0.000  0.000  0.000  0.000  0.000  0.004
    4  0.000  0.000  0.000  0.000  0.002  0.000  0.000  0.000  0.001  0.000  0.000  0.000  0.000  0.000  0.000  0.000  0.003
    5  0.000  0.000  0.000  0.000  0.003  0.000  0.000  0.000  0.001  0.000  0.000  0.000  0.000  0.000  0.000  0.000  0.004
    6  0.000  0.000  0.000  0.000  0.002  0.000  0.000  0.000  0.001  0.000  0.000  0.000  0.000  0.000  0.000  0.000  0.004
    7  0.000  0.001  0.000  0.002  0.017  0.025  0.000  0.009  0.006  0.000  0.000  0.000  0.000  0.000  0.000  0.000  0.059
    8  0.000  0.001  0.000  0.002  0.017  0.025  0.000  0.009  0.006  0.000  0.000  0.000  0.000  0.000  0.000  0.000  0.059
    9  0.000  0.001  0.000  0.002  0.017  0.025  0.000  0.009  0.006  0.000  0.000  0.000  0.000  0.000  0.000  0.000  0.059
   10  0.000  0.001  0.000  0.002  0.017  0.025  0.000  0.009  0.006  0.000  0.000  0.000  0.000  0.000  0.000  0.000  0.059
   11  0.001  0.000  0.000  0.000  0.002  0.000  0.003  0.000  0.001  0.000  0.000  0.000  0.000  0.000  0.000  0.000  0.008
   12  0.000  0.002  0.000  0.000  0.049  0.000  0.001  0.000  0.001  0.000  0.000  0.000  0.000  0.000  0.000  0.000  0.053
   13  0.000  0.001  0.000  0.001  0.008  0.000  0.001  0.000  0.043  0.000  0.000  0.000  0.000  0.000  0.000  0.000  0.054
   14  0.001  0.000  0.000  0.000  0.002  0.000  0.003  0.000  0.001  0.000  0.000  0.000  0.000  0.000  0.000  0.000  0.008
   15  0.000  0.002  0.000  0.000  0.049  0.000  0.001  0.000  0.001  0.000  0.000  0.000  0.000  0.000  0.000  0.000  0.053
   16  0.000  0.001  0.000  0.001  0.008  0.000  0.001  0.000  0.043  0.000  0.000  0.000  0.000  0.000  0.000  0.000  0.054
tot    0.003  0.012  0.000  0.013  0.198  0.101  0.009  0.034  0.116  0.001  0.000  0.001  0.000  0.001  0.000  0.001  0.489
```

In LAK, on a 6×5×5 mesh, the Fermi level is at 3.4664 eV. The settings and the last cycles are below, and then, as a sample of VASP's projections, those of the highest filled band at the first k-point. The atoms are 6 Ge, 10 Lu, in that order.

```
ENCUT = 500
ISMEAR = 0
SIGMA = 0.1
METAGGA = LAK
LORBIT = 1
RWIGS = 1.2 1.45

       N       E                     dE             d eps       ncg     rms          rms(c)
DAV:  10     0.604688298091E+03   -0.48230E-04   -0.94271E-05  6760   0.526E-02    0.638E-03
DAV:  11     0.604688287851E+03   -0.10240E-04   -0.63495E-06  4024   0.213E-02
   1 F= 0.60468829E+03 E0= 0.60470614E+03  d E =-.357125E-01

band   169 # energy    3.19576577 # occ.  1.99987038
ion      s     py     pz     px    dxy    dyz    dz2    dxz  x2-y2  fy3x2   fxyz   fyz2    fz3   fxz2   fzx2    fx3    tot
    1  0.000  0.000  0.000  0.000  0.002  0.000  0.000  0.000  0.001  0.000  0.000  0.000  0.000  0.000  0.000  0.000  0.003
    2  0.000  0.000  0.000  0.000  0.003  0.000  0.000  0.000  0.001  0.000  0.000  0.000  0.000  0.000  0.000  0.000  0.004
    3  0.000  0.000  0.000  0.000  0.002  0.000  0.000  0.000  0.001  0.000  0.000  0.000  0.000  0.000  0.000  0.000  0.004
    4  0.000  0.000  0.000  0.000  0.002  0.000  0.000  0.000  0.001  0.000  0.000  0.000  0.000  0.000  0.000  0.000  0.003
    5  0.000  0.000  0.000  0.000  0.003  0.000  0.000  0.000  0.001  0.000  0.000  0.000  0.000  0.000  0.000  0.000  0.004
    6  0.000  0.000  0.000  0.000  0.002  0.000  0.000  0.000  0.001  0.000  0.000  0.000  0.000  0.000  0.000  0.000  0.004
    7  0.000  0.001  0.000  0.002  0.016  0.025  0.000  0.008  0.005  0.000  0.000  0.000  0.000  0.000  0.000  0.000  0.058
    8  0.000  0.001  0.000  0.002  0.016  0.025  0.000  0.008  0.005  0.000  0.000  0.000  0.000  0.000  0.000  0.000  0.058
    9  0.000  0.001  0.000  0.002  0.016  0.025  0.000  0.008  0.005  0.000  0.000  0.000  0.000  0.000  0.000  0.000  0.058
   10  0.000  0.001  0.000  0.002  0.016  0.025  0.000  0.008  0.005  0.000  0.000  0.000  0.000  0.000  0.000  0.000  0.058
   11  0.001  0.000  0.000  0.000  0.002  0.000  0.003  0.000  0.001  0.000  0.000  0.000  0.000  0.000  0.000  0.000  0.008
   12  0.000  0.002  0.000  0.000  0.049  0.000  0.001  0.000  0.001  0.000  0.000  0.000  0.000  0.000  0.000  0.000  0.053
   13  0.000  0.001  0.000  0.001  0.008  0.000  0.001  0.000  0.042  0.000  0.000  0.000  0.000  0.000  0.000  0.000  0.052
   14  0.001  0.000  0.000  0.000  0.002  0.000  0.003  0.000  0.001  0.000  0.000  0.000  0.000  0.000  0.000  0.000  0.008
   15  0.000  0.002  0.000  0.000  0.049  0.000  0.001  0.000  0.001  0.000  0.000  0.000  0.000  0.000  0.000  0.000  0.053
   16  0.000  0.001  0.000  0.001  0.008  0.000  0.001  0.000  0.042  0.000  0.000  0.000  0.000  0.000  0.000  0.000  0.052
tot    0.004  0.012  0.000  0.013  0.195  0.101  0.009  0.033  0.112  0.001  0.000  0.001  0.000  0.001  0.000  0.001  0.481
```

The filled states of r²SCAN, per eV and atom, summed from VASP's projections with a Gaussian of standard deviation 0.15 eV, and the two spectra in barns per eV and atom, are below. Rows with next to no filled states are left out.

| Binding energy (eV) | Ge s | Ge p | Ge d | Lu s | Lu p | Lu d | Lu f | At 1.5 keV | At 6 keV |
| --- | --- | --- | --- | --- | --- | --- | --- | --- | --- |
| 0.2 | 0.001 | 0.011 | 0.005 | 0.005 | 0.008 | 0.121 | 0.002 | 184 | 5.49 |
| 0.4 | 0.001 | 0.018 | 0.003 | 0.005 | 0.012 | 0.119 | 0.002 | 215 | 6.54 |
| 0.6 | 0.001 | 0.028 | 0.002 | 0.005 | 0.018 | 0.119 | 0.003 | 226 | 6.96 |
| 0.8 | 0.001 | 0.029 | 0.002 | 0.005 | 0.015 | 0.093 | 0.002 | 245 | 7.42 |
| 1.0 | 0.001 | 0.060 | 0.002 | 0.004 | 0.014 | 0.102 | 0.004 | 324 | 9.42 |
| 1.2 | 0.002 | 0.144 | 0.004 | 0.005 | 0.031 | 0.190 | 0.010 | 439 | 12.7 |
| 1.4 | 0.003 | 0.167 | 0.004 | 0.005 | 0.044 | 0.186 | 0.010 | 487 | 14.2 |
| 1.6 | 0.003 | 0.126 | 0.003 | 0.006 | 0.036 | 0.112 | 0.008 | 471 | 13.9 |
| 1.8 | 0.005 | 0.151 | 0.002 | 0.009 | 0.039 | 0.117 | 0.011 | 483 | 14.3 |
| 2.0 | 0.006 | 0.200 | 0.002 | 0.011 | 0.049 | 0.148 | 0.015 | 508 | 14.9 |
| 2.2 | 0.004 | 0.165 | 0.001 | 0.012 | 0.040 | 0.121 | 0.012 | 470 | 13.8 |
| 2.4 | 0.004 | 0.122 | 0.001 | 0.015 | 0.029 | 0.087 | 0.010 | 392 | 11.7 |
| 2.6 | 0.005 | 0.098 | 0.001 | 0.017 | 0.022 | 0.068 | 0.008 | 331 | 10 |
| 2.8 | 0.007 | 0.096 | 0.001 | 0.023 | 0.021 | 0.067 | 0.009 | 297 | 9.09 |
| 3.0 | 0.008 | 0.073 | 0.001 | 0.024 | 0.015 | 0.053 | 0.008 | 268 | 8.26 |
| 3.2 | 0.009 | 0.067 | 0.001 | 0.026 | 0.013 | 0.046 | 0.009 | 237 | 7.33 |
| 3.4 | 0.008 | 0.055 | 0.001 | 0.022 | 0.011 | 0.033 | 0.008 | 207 | 6.36 |
| 3.6 | 0.007 | 0.041 | 0.000 | 0.019 | 0.008 | 0.024 | 0.007 | 195 | 5.9 |
| 3.8 | 0.007 | 0.050 | 0.001 | 0.025 | 0.009 | 0.028 | 0.009 | 227 | 6.72 |
| 4.0 | 0.010 | 0.079 | 0.001 | 0.041 | 0.013 | 0.042 | 0.016 | 285 | 8.28 |
| 4.2 | 0.010 | 0.082 | 0.001 | 0.050 | 0.014 | 0.042 | 0.019 | 344 | 9.11 |
| 4.4 | 0.006 | 0.064 | 0.000 | 0.046 | 0.011 | 0.030 | 0.018 | 825 | 10.9 |
| 4.6 | 0.004 | 0.042 | 0.000 | 0.035 | 0.008 | 0.018 | 0.025 | 4980 | 31.8 |
| 4.8 | 0.003 | 0.025 | 0.000 | 0.023 | 0.004 | 0.011 | 0.544 | 23100 | 128 |
| 5.0 | 0.002 | 0.016 | 0.000 | 0.014 | 0.002 | 0.006 | 7.771 | 60900 | 332 |
| 5.2 | 0.002 | 0.021 | 0.000 | 0.011 | 0.001 | 0.005 | 21.660 | 88700 | 482 |
| 5.4 | 0.001 | 0.014 | 0.000 | 0.007 | 0.001 | 0.003 | 11.946 | 71300 | 387 |
| 5.6 | 0.000 | 0.002 | 0.000 | 0.001 | 0.000 | 0.000 | 1.344 | 31700 | 172 |
| 5.8 | 0.000 | 0.000 | 0.000 | 0.000 | 0.000 | 0.000 | 0.031 | 7770 | 42.2 |
| 8.2 | 0.133 | 0.001 | 0.000 | 0.002 | 0.007 | 0.011 | 0.004 | 205 | 10.3 |
| 8.4 | 0.240 | 0.001 | 0.000 | 0.005 | 0.012 | 0.021 | 0.005 | 311 | 15.8 |
| 8.6 | 0.275 | 0.002 | 0.000 | 0.007 | 0.014 | 0.023 | 0.005 | 356 | 18.4 |
| 8.8 | 0.228 | 0.001 | 0.000 | 0.007 | 0.013 | 0.017 | 0.003 | 337 | 17.8 |
| 9.0 | 0.215 | 0.001 | 0.000 | 0.009 | 0.014 | 0.013 | 0.002 | 291 | 15.6 |
| 9.2 | 0.166 | 0.001 | 0.000 | 0.010 | 0.011 | 0.008 | 0.002 | 230 | 12.6 |
| 24.0 | 0.000 | 0.000 | 0.052 | 0.000 | 0.000 | 0.000 | 0.000 | 1760 | 9.41 |
| 24.2 | 0.000 | 0.000 | 1.582 | 0.000 | 0.002 | 0.000 | 0.000 | 5790 | 31 |
| 24.4 | 0.000 | 0.000 | 8.286 | 0.000 | 0.009 | 0.000 | 0.000 | 10300 | 55.1 |
| 24.6 | 0.000 | 0.000 | 7.429 | 0.000 | 0.007 | 0.000 | 0.000 | 9920 | 53 |
| 24.8 | 0.000 | 0.000 | 1.140 | 0.000 | 0.001 | 0.000 | 0.000 | 5160 | 27.6 |
| 25.0 | 0.000 | 0.000 | 0.030 | 0.000 | 0.000 | 0.000 | 0.000 | 1450 | 7.77 |
| 27.4 | 0.000 | 0.000 | 0.000 | 0.000 | 0.042 | 0.000 | 0.000 | 1090 | 70.3 |
| 27.6 | 0.000 | 0.000 | 0.001 | 0.000 | 0.749 | 0.000 | 0.000 | 3970 | 256 |
| 27.8 | 0.000 | 0.000 | 0.004 | 0.000 | 4.273 | 0.000 | 0.000 | 8590 | 554 |
| 28.0 | 0.001 | 0.001 | 0.007 | 0.000 | 7.304 | 0.000 | 0.000 | 11100 | 716 |
| 28.2 | 0.001 | 0.001 | 0.003 | 0.000 | 4.187 | 0.000 | 0.000 | 8730 | 563 |
| 28.4 | 0.000 | 0.000 | 0.001 | 0.000 | 1.087 | 0.000 | 0.000 | 4330 | 279 |
| 28.6 | 0.000 | 0.000 | 0.000 | 0.000 | 0.240 | 0.000 | 0.000 | 1440 | 93.2 |
| 28.8 | 0.000 | 0.000 | 0.000 | 0.000 | 0.022 | 0.000 | 0.000 | 346 | 22.3 |

The peaks at 1.5 keV are below. A peak's place in LAK is the energy that has the same share of the electrons above it.

| Phase | Binding energy (eV) | In LAK (eV) | Height (b/eV per atom) | Made of |
| --- | --- | --- | --- | --- |
| Lu5Ge3 | 2.0 ± 0.1 | 2.1 | 508 | Ge p 33%, Lu d 33%, Lu f 16%, Lu p 14% |
| Lu5Ge3 | 5.2 ± 0.1 | 5.3 | 88700 | Lu f 100% |
| Lu5Ge3 | 8.6 ± <0.1 | 8.6 | 356 | Ge s 77% |
| Lu5Ge3 | 24.5 ± 0.2 | 24.7 | 10900 | Ge d 100% |
| Lu5Ge3 | 28.0 ± 0.1 | 27.9 | 11100 | Lu p 100% |

## Lu, a competing phase

In r²SCAN, on a 12×12×7 mesh, the Fermi level is at 2.2168 eV. The settings and the last cycles are below, and then, as a sample of VASP's projections, those of the highest filled band at the first k-point. The atoms are 2 Lu, in that order.

```
ENCUT = 500
ISMEAR = 0
SIGMA = 0.1
METAGGA = R2SCAN
LORBIT = 1
RWIGS = 1.45

       N       E                     dE             d eps       ncg     rms          rms(c)
DAV:   7    -0.761203480363E+02   -0.43088E-04   -0.23372E-06  4040   0.123E-02    0.181E-03
DAV:   8    -0.761203468695E+02    0.11668E-05   -0.37163E-07  3512   0.486E-03
   1 F= -.76120347E+02 E0= -.76112794E+02  d E =-.151067E-01

band    24 # energy   -0.19946091 # occ.  2.00000000
ion      s     py     pz     px    dxy    dyz    dz2    dxz  x2-y2  fy3x2   fxyz   fyz2    fz3   fxz2   fzx2    fx3    tot
    1  0.057  0.000  0.000  0.000  0.000  0.000  0.130  0.000  0.000  0.001  0.000  0.000  0.000  0.000  0.000  0.000  0.188
    2  0.057  0.000  0.000  0.000  0.000  0.000  0.130  0.000  0.000  0.001  0.000  0.000  0.000  0.000  0.000  0.000  0.188
tot    0.113  0.000  0.000  0.000  0.000  0.000  0.261  0.000  0.000  0.003  0.000  0.000  0.000  0.000  0.000  0.000  0.377
```

In LAK, on a 12×12×7 mesh, the Fermi level is at 2.3154 eV. The settings and the last cycles are below, and then, as a sample of VASP's projections, those of the highest filled band at the first k-point. The atoms are 2 Lu, in that order.

```
ENCUT = 500
ISMEAR = 0
SIGMA = 0.1
METAGGA = LAK
LORBIT = 1
RWIGS = 1.45

       N       E                     dE             d eps       ncg     rms          rms(c)
DAV:  10     0.108524758345E+03    0.48780E-05   -0.12471E-07  3112   0.306E-03    0.145E-04
DAV:  11     0.108524758469E+03    0.12323E-06   -0.62023E-08  2960   0.182E-03
   1 F= 0.10852476E+03 E0= 0.10853215E+03  d E =-.147906E-01

band    24 # energy   -0.08998646 # occ.  2.00000000
ion      s     py     pz     px    dxy    dyz    dz2    dxz  x2-y2  fy3x2   fxyz   fyz2    fz3   fxz2   fzx2    fx3    tot
    1  0.057  0.000  0.000  0.000  0.000  0.000  0.128  0.000  0.000  0.002  0.000  0.000  0.000  0.000  0.000  0.000  0.186
    2  0.057  0.000  0.000  0.000  0.000  0.000  0.128  0.000  0.000  0.002  0.000  0.000  0.000  0.000  0.000  0.000  0.186
tot    0.114  0.000  0.000  0.000  0.000  0.000  0.256  0.000  0.000  0.003  0.000  0.000  0.000  0.000  0.000  0.000  0.373
```

The filled states of r²SCAN, per eV and atom, summed from VASP's projections with a Gaussian of standard deviation 0.15 eV, and the two spectra in barns per eV and atom, are below. Rows with next to no filled states are left out.

| Binding energy (eV) | Lu s | Lu p | Lu d | Lu f | At 1.5 keV | At 6 keV |
| --- | --- | --- | --- | --- | --- | --- |
| 0.0 | 0.003 | 0.054 | 0.240 | 0.005 | 433 | 14.9 |
| 0.2 | 0.006 | 0.087 | 0.439 | 0.008 | 649 | 22.2 |
| 0.4 | 0.008 | 0.082 | 0.470 | 0.007 | 718 | 24.3 |
| 0.6 | 0.009 | 0.057 | 0.408 | 0.005 | 647 | 21.8 |
| 0.8 | 0.016 | 0.040 | 0.301 | 0.004 | 523 | 17.8 |
| 1.0 | 0.027 | 0.033 | 0.216 | 0.003 | 421 | 14.9 |
| 1.2 | 0.035 | 0.030 | 0.185 | 0.003 | 365 | 13.5 |
| 1.4 | 0.045 | 0.030 | 0.167 | 0.003 | 339 | 13.2 |
| 1.6 | 0.057 | 0.033 | 0.156 | 0.003 | 320 | 13 |
| 1.8 | 0.056 | 0.027 | 0.126 | 0.003 | 296 | 12.5 |
| 4.2 | 0.039 | 0.009 | 0.004 | 0.001 | 576 | 7.02 |
| 4.4 | 0.038 | 0.008 | 0.003 | 0.005 | 5240 | 31.9 |
| 4.6 | 0.032 | 0.006 | 0.002 | 0.374 | 28700 | 158 |
| 4.8 | 0.029 | 0.005 | 0.003 | 8.362 | 86100 | 469 |
| 5.0 | 0.035 | 0.006 | 0.008 | 33.522 | 141000 | 765 |
| 5.2 | 0.029 | 0.004 | 0.007 | 24.110 | 125000 | 681 |
| 5.4 | 0.020 | 0.002 | 0.001 | 3.118 | 60700 | 331 |
| 5.6 | 0.025 | 0.002 | 0.000 | 0.073 | 16000 | 88.3 |
| 5.8 | 0.017 | 0.001 | 0.000 | 0.001 | 2310 | 13.9 |
| 27.2 | 0.000 | 0.053 | 0.000 | 0.000 | 1860 | 120 |
| 27.4 | 0.000 | 1.353 | 0.000 | 0.000 | 6580 | 424 |
| 27.6 | 0.000 | 7.299 | 0.000 | 0.000 | 13600 | 879 |
| 27.8 | 0.000 | 10.513 | 0.000 | 0.000 | 17200 | 1110 |
| 28.0 | 0.000 | 6.950 | 0.000 | 0.000 | 13900 | 896 |
| 28.2 | 0.000 | 2.320 | 0.000 | 0.000 | 7320 | 473 |
| 28.4 | 0.000 | 0.218 | 0.000 | 0.000 | 2480 | 160 |
| 28.6 | 0.000 | 0.004 | 0.000 | 0.000 | 515 | 33.2 |

The peaks at 1.5 keV are below. A peak's place in LAK is the energy that has the same share of the electrons above it.

| Phase | Binding energy (eV) | In LAK (eV) | Height (b/eV per atom) | Made of |
| --- | --- | --- | --- | --- |
| Lu | 0.4 ± <0.1 | 0.4 | 718 | Lu d 76%, Lu p 17% |
| Lu | 5.1 ± 0.1 | 5.2 | 143000 | Lu f 100% |
| Lu | 27.8 ± 0.1 | 27.7 | 17200 | Lu p 100% |

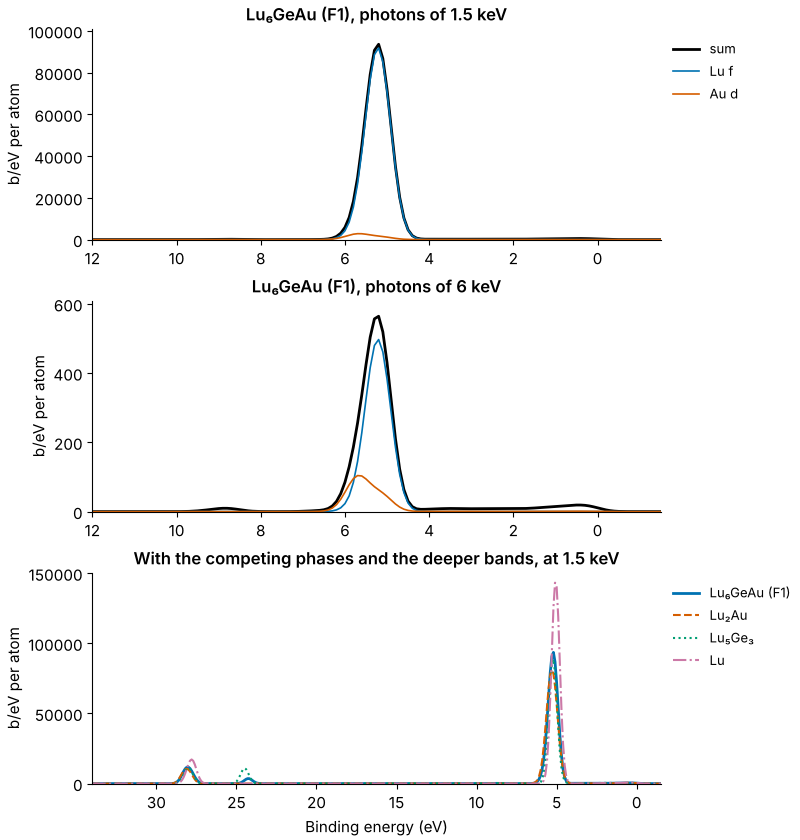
The valence photoemission of Lu6GeAu (F1) in r²SCAN without spin–orbit coupling, by orbital at two photon energies, and beside its competing phases. Each crystal's energies are counted from its own valence top, or Fermi level if it has no gap, and lines are drawn 0.6 eV wide. The first two panels are scaled to the upper band, so a deeper peak may run off them.

## Wall times

Each is the whole time from the start to the converged result. Like runs can differ several times over from one machine to another.

```
VASP, r²SCAN, valence states, Lu6GeAu (F1-1), 32 atoms, 500 eV, 5×4×3 k-points: 63.4 min on 16 virtual CPU cores (AMD EPYC)
VASP, LAK, valence states, Lu6GeAu (F1-1), 32 atoms, 500 eV, 5×4×3 k-points: 106.2 min on 16 virtual CPU cores (AMD EPYC)
VASP, r²SCAN, valence states, Lu2Au, 12 atoms, 500 eV, 8×6×5 k-points: 23.5 min on 16 virtual CPU cores (AMD EPYC)
VASP, LAK, valence states, Lu2Au, 12 atoms, 500 eV, 8×6×5 k-points: 12.5 min on 16 virtual CPU cores (Intel(R) Xeon(R) Processor @ 2.80GHz)
VASP, r²SCAN, valence states, Lu5Ge3, 16 atoms, 500 eV, 6×5×5 k-points: 6.7 min on 16 virtual CPU cores (AMD EPYC)
VASP, LAK, valence states, Lu5Ge3, 16 atoms, 500 eV, 6×5×5 k-points: 8.4 min on 16 virtual CPU cores (Intel(R) Xeon(R) Processor @ 2.80GHz)
VASP, r²SCAN, valence states, Lu, 2 atoms, 500 eV, 12×12×7 k-points: 0.45 min on 16 virtual CPU cores (AMD EPYC)
VASP, LAK, valence states, Lu, 2 atoms, 500 eV, 12×12×7 k-points: 0.68 min on 16 virtual CPU cores (Intel(R) Xeon(R) Processor @ 2.80GHz)
```
